# Growing a film: the amorphous limit and substrates: Lu3B8Sb5O24, polymorph S11

The nominal charges in Lu3B8Sb5O24 are Lu +3, B +3, Sb +3 and O -2.

Five copies of S1, of 120 atoms each, were melted in the learned potential at 4000 K, which is superheated and no melting point, and held there for 8 ps. Each liquid was relaxed as it stood, and also cooled from 3000 to 800 K at 68.8 K/ps and then relaxed.

To melt it, the crystal was expanded and heated in steps. The slowest element's mean square displacement in each step, as the median of the five, and then in each held liquid over its second half:
```
1200 K  0.30 Å²
1600 K  0.45 Å²
2000 K  1.27 Å²
2500 K  2.64 Å²
3200 K  3.98 Å²
4000 K  7.51 Å²
in the liquids: 10.5 17.7 12.6 17.8 9.1 Å²
```

Energies in meV/atom at 0 K. Strongest Bragg peak (S1 has 0.44; above 0.5 not counted as a glass, a test that a recrystallised sample would pass here). Share of the nominal anions bonded to another one.
```
melt  quench   E - E(S1)  V/V(S1)  Bragg peak  paired anions
   1  at once     +119.6     1.27        0.13           0.00
   2  at once     +130.1     1.24        0.12           0.00
   3  at once      +99.1     1.19        0.11           0.00
   4  at once     +115.2     1.24        0.13           0.00
   5  at once     +111.1     1.20        0.12           0.00
   1  cooled       +72.4     1.24        0.25           0.00
   2  cooled       +88.1     1.32        0.15           0.00
   3  cooled       +70.1     1.30        0.12           0.00
   4  cooled       +72.1     1.32        0.12           0.00
   5  cooled       +69.8     1.25        0.10           0.00
at once: 5 glasses, lowest +99.1, mean +115.0, standard deviation 11.4
cooled: 5 glasses, lowest +69.8, mean +74.5, standard deviation 7.7
```

The samples are small and were cooled in picoseconds, so a real amorphous film would lie lower, and the limit is an upper bound. The standard deviation is between melts, and leaves out the error of the potential. Only lattices were compared, with nothing calculated of the interface or of reactions at it. Matches in large cells often arise by chance.

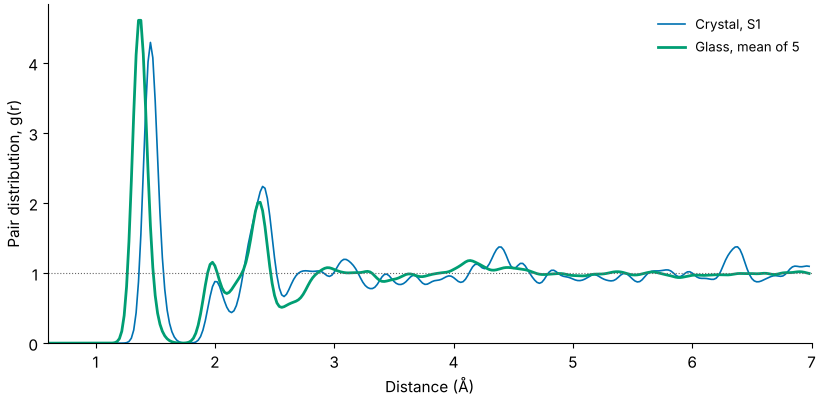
The pair distribution of all atoms in S1 and in the cooled glasses, broadened by 0.05 Å.

Each close polymorph's matches follow. Planes are indexed in the conventional cell on the first line, and a positive strain stretches the film.

```
S11: P1, a b c 8.079 8.090 8.269, angles 72.2 72.6 72.1, from DFT
substrate  face        film plane  cells, film:substrate  area (Å²)  film's strains (%)
Al2O3      (0 0 0 1)   (1 1 0)                       1:4       78.1  -0.04 -0.66
Pt         (1 1 1)     (1 1 0)                      1:12       80.2  +1.27 +0.64
substrates that match: 2 of 29
```

```
S26: P1, a b c 8.056 8.110 8.261, angles 72.7 71.9 71.7, from DFT
substrate  face        film plane  cells, film:substrate  area (Å²)  film's strains (%)
CdTe       (1 1 0)     (0 0 1)                       1:2       60.2  -0.38 -2.63
Al2O3      (0 0 0 1)   (1 1 0)                       1:4       78.1  +0.59 -0.69
Pt         (1 1 1)     (1 1 0)                      1:12       80.2  +1.91 +0.61
substrates that match: 3 of 29
```

```
S56: P1, a b c 6.598 9.317 9.323, angles 62.5 70.1 72.3, from DFT
substrate  face        film plane  cells, film:substrate  area (Å²)  film's strains (%)
SrTiO3     (1 1 1)     (1 1 1)                       1:3       78.9  +1.45 -2.02
Pt         (1 1 1)     (1 1 1)                      1:12       80.2  +2.27 -1.23
Al2O3      (0 0 0 1)   (1 1 1)                       1:4       78.1  +0.95 -2.50
TiO2       (1 1 0)     (0 1 0)                       2:6      114.8  +1.17 -1.93
substrates that match: 4 of 29
```

```
S75: P1, a b c 8.030 8.216 8.318, angles 68.7 72.5 70.0, from DFT
substrate  face        film plane  cells, film:substrate  area (Å²)  film's strains (%)
CdTe       (1 1 0)     (0 0 1)                       1:2       60.2  -0.14 -2.76
substrates that match: 1 of 29
```

```
S44: P1, a b c 7.914 8.132 8.362, angles 72.7 72.3 71.9, from DFT
substrate  face        film plane  cells, film:substrate  area (Å²)  film's strains (%)
CdTe       (1 1 0)     (0 0 1)                       1:2       60.2  +1.12 -2.72
Al2O3      (0 0 0 1)   (1 0 1)                       1:4       78.1  +1.18 -1.13
Pt         (1 1 1)     (1 1 0)                      1:12       80.2  +2.10 -0.34
substrates that match: 3 of 29
```

```
S107: P1, a b c 8.215 8.229 8.237, angles 72.6 69.7 70.8, from DFT
substrate  face        film plane  cells, film:substrate  area (Å²)  film's strains (%)
Al2O3      (0 0 0 1)   (1 0 1)                       1:4       78.1  +1.91 -0.81
SrTiO3     (1 1 1)     (1 1 1)                       1:3       78.9  +2.07 -2.22
Pt         (1 1 1)     (1 1 1)                      1:12       80.2  +2.89 -1.43
substrates that match: 3 of 29
```

```
F1: P1, a b c 6.303 6.397 11.116, angles 84.3 89.7 82.2, from DFT, at this ordering's positions with shared sites taken as one
substrate  face        film plane  cells, film:substrate  area (Å²)  film's strains (%)
ZnO        (0 0 0 1)   (0 1 0)                       1:8       72.3  +2.56 +0.64
Pt         (1 1 1)     (0 0 1)                      2:12       80.2  +1.03 -0.65
Al2O3      (0 0 0 1)   (0 0 1)                       2:4       78.1  -0.28 -1.94
LiF        (0 0 1)     (1 0 1)                      1:10       79.1  -0.48 -2.52
TiO2       (0 0 1)     (1 0 1)                       1:4       84.0  +2.56 +0.46
MgF2       (0 0 1)     (1 0 1)                       1:4       84.5  +2.84 +0.73
substrates that match: 6 of 29
```

```
S91: P1, a b c 8.057 8.255 8.567, angles 68.7 71.6 70.7, from DFT
substrate  face        film plane  cells, film:substrate  area (Å²)  film's strains (%)
SrTiO3     (1 1 1)     (1 1 1)                       1:3       78.9  +1.88 -1.90
Al2O3      (0 0 0 1)   (0 1 1)                       1:4       78.1  +2.11 +0.08
Pt         (1 1 1)     (1 0 1)                      1:12       80.2  +2.54 -2.50
CdTe       (1 1 1)     (0 1 1)                       1:4       73.7  -0.83 -2.80
substrates that match: 4 of 29
```

```
F2: P1, a b c 6.433 6.540 10.202, angles 89.3 88.4 80.4, from DFT, at this ordering's positions with shared sites taken as one
substrate  face        film plane  cells, film:substrate  area (Å²)  film's strains (%)
CaF2       (1 1 0)     (0 0 1)                       2:4       82.9  +1.38 -1.49
Si         (1 1 0)     (0 0 1)                       2:4       83.5  +1.79 -1.09
GaP        (1 1 0)     (0 0 1)                       2:4       83.7  +1.87 -1.01
Cu         (1 1 1)     (0 0 1)                      2:15       82.4  +2.01 -2.70
substrates that match: 4 of 29
```

```
F3: P1, a b c 6.354 6.411 11.150, angles 94.4 98.6 100.3, from DFT, at this ordering's positions with shared sites taken as one
substrate  face        film plane  cells, film:substrate  area (Å²)  film's strains (%)
Pt         (1 1 1)     (0 0 1)                      2:12       80.2  +1.99 -1.88
substrates that match: 1 of 29
```

```
S10: P1, a b c 6.464 6.522 10.690, angles 92.0 92.5 99.6, from DFT
substrate  face        film plane  cells, film:substrate  area (Å²)  film's strains (%)
CaF2       (1 1 0)     (0 0 1)                       2:4       82.9  +1.65 -1.94
Si         (1 1 0)     (0 0 1)                       2:4       83.5  +2.06 -1.54
GaP        (1 1 0)     (0 0 1)                       2:4       83.7  +2.14 -1.46
substrates that match: 3 of 29
```

```
S19: P1, a b c 6.291 6.332 11.241, angles 98.3 94.9 99.0, from DFT
substrate  face        film plane  cells, film:substrate  area (Å²)  film's strains (%)
Al2O3      (0 0 0 1)   (0 0 1)                       2:4       78.1  +0.42 -1.10
Pt         (1 1 1)     (0 0 1)                      2:12       80.2  +1.73 +0.19
substrates that match: 2 of 29
```

```
S15: P1, a b c 6.429 6.511 10.188, angles 89.3 90.0 81.7, from DFT
substrate  face        film plane  cells, film:substrate  area (Å²)  film's strains (%)
CaF2       (1 1 0)     (0 0 1)                       2:4       82.9  +2.21 -2.14
Pt         (1 1 1)     (0 0 1)                      2:12       80.2  -0.97 -2.25
Si         (1 1 0)     (0 0 1)                       2:4       83.5  +2.63 -1.75
GaP        (1 1 0)     (0 0 1)                       2:4       83.7  +2.71 -1.67
substrates that match: 4 of 29
```

```
S21: P1, a b c 6.514 6.584 10.188, angles 90.8 90.7 100.1, from DFT
substrate  face        film plane  cells, film:substrate  area (Å²)  film's strains (%)
GaP        (1 1 0)     (0 0 1)                       2:4       83.7  +1.21 -2.11
Si         (1 1 0)     (0 0 1)                       2:4       83.5  +1.12 -2.20
SrTiO3     (1 1 0)     (0 0 1)                       2:4       85.9  +2.55 -0.81
CaF2       (1 1 0)     (0 0 1)                       2:4       82.9  +0.72 -2.59
substrates that match: 4 of 29
```

Those substrates' conventional cells, in Å, as relaxed in r²SCAN+rVV10:
```
Al2O3    R-3c      4.750 4.750 12.962
Pt       Fm-3m     3.929 3.929 3.929
CdTe     F-43m     6.523 6.523 6.523
SrTiO3   Pm-3m     3.897 3.897 3.897
TiO2     P4_2/mnm  4.583 4.583 2.951
ZnO      P6_3mc    3.231 3.231 5.201
LiF      Fm-3m     3.977 3.977 3.977
MgF2     P4_2/mnm  4.595 4.595 3.030
CaF2     Fm-3m     5.413 5.413 5.413
Si       Fd-3m     5.434 5.434 5.434
GaP      F-43m     5.439 5.439 5.439
Cu       Fm-3m     3.561 3.561 3.561
```
